# Local structure and the atoms' vibrations: Ca3Sc2Cr2S3F18, polymorph F1

The nominal charges in Ca3Sc2Cr2S3F18 are Ca +2, Sc +3, Cr +6, S -2 and F -1.

The phonons here are calculated in the learned interatomic potential that was used for the structure search.

Total scattering and X-ray absorption fine structure see distances between atoms, blurred by vibration. Neighbours tend to move together, so the blur is less than their separate motions would give. For two atoms joined by the unit vector d, the mean square relative displacement is σ² = d·U₁·d + d·U₂·d − 2⟨(d·u₁)(d·u₂)⟩, where U is an atom's own mean square displacement and the last term is summed over all the phonons with their phases.

Polymorph F1's values are those of ordering F1-1 (P1, 56 atoms) alone. It stands for 99% of the weight at 300 K, which is its own and that of any other orderings that weren't calculated and are assigned to it. It is periodic, so disorder among the sites isn't included.

## Polymorph F1

The phonons are the learned potential's, from a supercell of 2576 atoms and a mesh of 10×6×6 wave vectors. Distances are those of its static structure, with no thermal expansion.

### Near contacts

Each row is a set of contacts that symmetry makes equal, in the first shell of its two elements. Two elements are listed if their shortest distance is within 1.25 times the larger of their nearest-neighbour distances. A shell ends at the widest gap in their distances that begins within 1.35 times the shortest. σ² is in Å². The last column is the share of the two atoms' separate motion at 300 K that their moving together removes.

| Pair | Length (Å) | In the primitive cell | σ² at 20 K | σ² at 100 K | σ² at 200 K | σ² at 300 K | σ² at 450 K | σ² at 600 K | Correlation |
| --- | --- | --- | --- | --- | --- | --- | --- | --- | --- |
| Ca–F | 2.195 | 1 | 0.0032 | 0.0033 | 0.0039 | 0.0049 | 0.0065 | 0.0083 | 66% |
| Ca–F | 2.207 | 1 | 0.0034 | 0.0036 | 0.0043 | 0.0054 | 0.0073 | 0.0094 | 69% |
| Ca–F | 2.213 | 1 | 0.0035 | 0.0036 | 0.0043 | 0.0054 | 0.0073 | 0.0094 | 69% |
| Ca–F | 2.216 | 1 | 0.0036 | 0.0037 | 0.0045 | 0.0056 | 0.0076 | 0.0098 | 71% |
| Ca–F | 2.217 | 1 | 0.0035 | 0.0036 | 0.0044 | 0.0056 | 0.0076 | 0.0098 | 73% |
| Ca–F | 2.224 | 1 | 0.0036 | 0.0038 | 0.0047 | 0.0060 | 0.0082 | 0.0105 | 69% |
| Ca–F | 2.252 | 1 | 0.0037 | 0.0039 | 0.0048 | 0.0060 | 0.0083 | 0.0106 | 62% |
| Ca–F | 2.259 | 1 | 0.0040 | 0.0042 | 0.0051 | 0.0066 | 0.0091 | 0.0117 | 71% |
| Ca–F | 2.275 | 1 | 0.0037 | 0.0040 | 0.0051 | 0.0066 | 0.0091 | 0.0118 | 54% |
| Ca–F | 2.277 | 1 | 0.0039 | 0.0043 | 0.0056 | 0.0074 | 0.0103 | 0.0133 | 60% |
| Ca–F | 2.284 | 1 | 0.0041 | 0.0043 | 0.0055 | 0.0071 | 0.0098 | 0.0127 | 58% |
| Ca–F | 2.287 | 1 | 0.0039 | 0.0042 | 0.0054 | 0.0070 | 0.0097 | 0.0125 | 55% |
| Ca–F | 2.291 | 1 | 0.0039 | 0.0041 | 0.0052 | 0.0067 | 0.0092 | 0.0119 | 56% |
| Ca–F | 2.296 | 1 | 0.0043 | 0.0045 | 0.0058 | 0.0075 | 0.0105 | 0.0136 | 61% |
| Ca–F | 2.299 | 1 | 0.0044 | 0.0047 | 0.0061 | 0.0080 | 0.0111 | 0.0144 | 57% |
| Ca–F | 2.303 | 1 | 0.0043 | 0.0045 | 0.0056 | 0.0072 | 0.0100 | 0.0130 | 60% |
| Ca–F | 2.311 | 1 | 0.0040 | 0.0044 | 0.0057 | 0.0074 | 0.0103 | 0.0133 | 53% |
| Ca–F | 2.322 | 1 | 0.0042 | 0.0045 | 0.0059 | 0.0078 | 0.0109 | 0.0141 | 50% |
| Ca–F | 2.322 | 1 | 0.0042 | 0.0045 | 0.0057 | 0.0074 | 0.0102 | 0.0132 | 55% |
| Ca–F | 2.327 | 1 | 0.0043 | 0.0046 | 0.0060 | 0.0079 | 0.0110 | 0.0142 | 60% |
| Ca–F | 2.328 | 1 | 0.0042 | 0.0045 | 0.0058 | 0.0075 | 0.0105 | 0.0136 | 57% |
| Ca–F | 2.350 | 1 | 0.0045 | 0.0049 | 0.0066 | 0.0087 | 0.0122 | 0.0159 | 50% |
| Ca–F | 2.357 | 1 | 0.0045 | 0.0053 | 0.0075 | 0.0101 | 0.0144 | 0.0188 | 44% |
| Ca–F | 2.362 | 1 | 0.0049 | 0.0054 | 0.0073 | 0.0098 | 0.0139 | 0.0181 | 44% |
| Ca–F | 2.364 | 1 | 0.0047 | 0.0052 | 0.0071 | 0.0094 | 0.0133 | 0.0174 | 48% |
| Ca–F | 2.369 | 1 | 0.0046 | 0.0052 | 0.0070 | 0.0094 | 0.0132 | 0.0172 | 43% |
| Ca–F | 2.372 | 1 | 0.0048 | 0.0054 | 0.0075 | 0.0101 | 0.0143 | 0.0187 | 47% |
| Ca–F | 2.389 | 1 | 0.0054 | 0.0062 | 0.0087 | 0.0119 | 0.0171 | 0.0224 | 41% |
| Ca–F | 2.401 | 1 | 0.0051 | 0.0058 | 0.0081 | 0.0109 | 0.0156 | 0.0204 | 46% |
| Ca–F | 2.406 | 1 | 0.0052 | 0.0059 | 0.0083 | 0.0113 | 0.0162 | 0.0212 | 39% |
| Ca–F | 2.415 | 1 | 0.0054 | 0.0063 | 0.0089 | 0.0121 | 0.0173 | 0.0227 | 39% |
| Ca–F | 2.415 | 1 | 0.0054 | 0.0061 | 0.0087 | 0.0118 | 0.0169 | 0.0221 | 38% |
| Ca–F | 2.424 | 1 | 0.0057 | 0.0066 | 0.0094 | 0.0130 | 0.0186 | 0.0244 | 35% |
| Ca–F | 2.426 | 1 | 0.0058 | 0.0065 | 0.0092 | 0.0126 | 0.0180 | 0.0236 | 41% |
| Ca–F | 2.428 | 1 | 0.0053 | 0.0065 | 0.0095 | 0.0130 | 0.0187 | 0.0246 | 33% |
| Ca–F | 2.436 | 1 | 0.0057 | 0.0067 | 0.0097 | 0.0134 | 0.0192 | 0.0253 | 34% |
| Ca–F | 2.442 | 1 | 0.0060 | 0.0071 | 0.0104 | 0.0143 | 0.0207 | 0.0272 | 39% |
| Ca–F | 2.443 | 1 | 0.0059 | 0.0068 | 0.0098 | 0.0136 | 0.0195 | 0.0256 | 38% |
| Ca–F | 2.459 | 1 | 0.0062 | 0.0073 | 0.0108 | 0.0150 | 0.0217 | 0.0285 | 30% |
| Ca–F | 2.463 | 1 | 0.0064 | 0.0075 | 0.0111 | 0.0154 | 0.0223 | 0.0293 | 34% |
| Ca–F | 2.486 | 1 | 0.0066 | 0.0080 | 0.0122 | 0.0170 | 0.0247 | 0.0326 | 25% |
| Ca–F | 2.516 | 1 | 0.0067 | 0.0085 | 0.0132 | 0.0186 | 0.0270 | 0.0356 | 26% |
| Ca–F | 2.531 | 1 | 0.0066 | 0.0082 | 0.0125 | 0.0175 | 0.0253 | 0.0334 | 17% |
| Ca–F | 2.774 | 1 | 0.0099 | 0.0159 | 0.0276 | 0.0402 | 0.0594 | 0.0788 | −6% |
| Sc–F | 1.935 | 1 | 0.0023 | 0.0023 | 0.0024 | 0.0028 | 0.0034 | 0.0042 | 83% |
| Sc–F | 1.973 | 1 | 0.0026 | 0.0026 | 0.0028 | 0.0032 | 0.0041 | 0.0051 | 81% |
| Sc–F | 1.974 | 1 | 0.0026 | 0.0026 | 0.0028 | 0.0033 | 0.0042 | 0.0052 | 78% |
| Sc–F | 1.984 | 1 | 0.0025 | 0.0025 | 0.0027 | 0.0031 | 0.0040 | 0.0049 | 73% |
| Sc–F | 2.004 | 1 | 0.0026 | 0.0027 | 0.0029 | 0.0034 | 0.0043 | 0.0054 | 72% |
| Sc–F | 2.004 | 1 | 0.0028 | 0.0028 | 0.0031 | 0.0037 | 0.0048 | 0.0060 | 73% |
| Sc–F | 2.007 | 1 | 0.0027 | 0.0028 | 0.0031 | 0.0037 | 0.0047 | 0.0059 | 76% |
| Sc–F | 2.016 | 1 | 0.0028 | 0.0029 | 0.0032 | 0.0038 | 0.0049 | 0.0062 | 73% |
| Sc–F | 2.024 | 1 | 0.0029 | 0.0029 | 0.0033 | 0.0039 | 0.0051 | 0.0064 | 71% |
| Sc–F | 2.029 | 1 | 0.0028 | 0.0029 | 0.0032 | 0.0038 | 0.0050 | 0.0063 | 72% |
| Sc–F | 2.031 | 1 | 0.0027 | 0.0028 | 0.0031 | 0.0037 | 0.0049 | 0.0061 | 76% |
| Sc–F | 2.032 | 1 | 0.0028 | 0.0028 | 0.0032 | 0.0038 | 0.0049 | 0.0062 | 73% |
| Sc–F | 2.041 | 1 | 0.0030 | 0.0030 | 0.0034 | 0.0042 | 0.0055 | 0.0069 | 73% |
| Sc–F | 2.048 | 1 | 0.0029 | 0.0030 | 0.0035 | 0.0042 | 0.0055 | 0.0070 | 69% |
| Sc–F | 2.050 | 1 | 0.0030 | 0.0030 | 0.0034 | 0.0042 | 0.0055 | 0.0069 | 71% |
| Sc–F | 2.061 | 1 | 0.0032 | 0.0033 | 0.0037 | 0.0046 | 0.0061 | 0.0077 | 73% |
| Sc–F | 2.062 | 1 | 0.0031 | 0.0032 | 0.0037 | 0.0046 | 0.0061 | 0.0078 | 70% |
| Sc–F | 2.065 | 1 | 0.0030 | 0.0031 | 0.0036 | 0.0043 | 0.0057 | 0.0073 | 68% |
| Sc–F | 2.067 | 1 | 0.0032 | 0.0033 | 0.0038 | 0.0046 | 0.0062 | 0.0079 | 66% |
| Sc–F | 2.076 | 1 | 0.0031 | 0.0032 | 0.0038 | 0.0047 | 0.0063 | 0.0080 | 66% |
| Sc–F | 2.078 | 1 | 0.0032 | 0.0033 | 0.0039 | 0.0048 | 0.0064 | 0.0082 | 67% |
| Sc–F | 2.082 | 1 | 0.0033 | 0.0034 | 0.0040 | 0.0050 | 0.0067 | 0.0086 | 73% |
| Sc–F | 2.091 | 1 | 0.0032 | 0.0033 | 0.0039 | 0.0048 | 0.0064 | 0.0081 | 64% |
| Sc–F | 2.157 | 1 | 0.0037 | 0.0040 | 0.0050 | 0.0065 | 0.0090 | 0.0116 | 56% |
| Sc–F | 2.162 | 1 | 0.0035 | 0.0037 | 0.0045 | 0.0058 | 0.0079 | 0.0101 | 58% |
| Cr–F | 1.854 | 1 | 0.0021 | 0.0021 | 0.0022 | 0.0025 | 0.0031 | 0.0037 | 83% |
| Cr–F | 1.865 | 1 | 0.0022 | 0.0022 | 0.0023 | 0.0026 | 0.0032 | 0.0039 | 82% |
| Cr–F | 1.867 | 1 | 0.0021 | 0.0022 | 0.0023 | 0.0026 | 0.0032 | 0.0040 | 82% |
| Cr–F | 1.878 | 1 | 0.0022 | 0.0022 | 0.0023 | 0.0026 | 0.0033 | 0.0040 | 82% |
| Cr–F | 1.893 | 1 | 0.0023 | 0.0024 | 0.0025 | 0.0029 | 0.0036 | 0.0045 | 77% |
| Cr–F | 1.894 | 1 | 0.0023 | 0.0023 | 0.0025 | 0.0028 | 0.0035 | 0.0044 | 81% |
| Cr–F | 1.896 | 1 | 0.0023 | 0.0023 | 0.0024 | 0.0028 | 0.0035 | 0.0043 | 77% |
| Cr–F | 1.899 | 1 | 0.0024 | 0.0024 | 0.0026 | 0.0029 | 0.0037 | 0.0046 | 77% |
| Cr–F | 1.902 | 1 | 0.0023 | 0.0024 | 0.0026 | 0.0030 | 0.0038 | 0.0047 | 79% |
| Cr–F | 1.902 | 1 | 0.0023 | 0.0023 | 0.0025 | 0.0029 | 0.0036 | 0.0045 | 77% |
| Cr–F | 1.903 | 1 | 0.0024 | 0.0024 | 0.0026 | 0.0030 | 0.0039 | 0.0048 | 80% |
| Cr–F | 1.905 | 1 | 0.0024 | 0.0024 | 0.0026 | 0.0030 | 0.0037 | 0.0046 | 78% |
| Cr–F | 1.911 | 1 | 0.0023 | 0.0024 | 0.0026 | 0.0030 | 0.0037 | 0.0046 | 76% |
| Cr–F | 1.912 | 1 | 0.0024 | 0.0024 | 0.0026 | 0.0030 | 0.0038 | 0.0047 | 75% |
| Cr–F | 1.913 | 1 | 0.0024 | 0.0025 | 0.0027 | 0.0031 | 0.0039 | 0.0049 | 75% |
| Cr–F | 1.919 | 1 | 0.0024 | 0.0025 | 0.0027 | 0.0031 | 0.0039 | 0.0049 | 79% |
| Cr–F | 1.926 | 1 | 0.0025 | 0.0026 | 0.0028 | 0.0033 | 0.0042 | 0.0053 | 77% |
| Cr–F | 1.930 | 1 | 0.0026 | 0.0026 | 0.0028 | 0.0033 | 0.0043 | 0.0053 | 76% |
| Cr–F | 1.942 | 1 | 0.0026 | 0.0026 | 0.0029 | 0.0033 | 0.0043 | 0.0054 | 77% |
| Cr–F | 1.944 | 1 | 0.0027 | 0.0027 | 0.0029 | 0.0035 | 0.0045 | 0.0056 | 78% |
| Cr–F | 1.946 | 1 | 0.0027 | 0.0027 | 0.0029 | 0.0035 | 0.0045 | 0.0056 | 76% |
| Cr–F | 1.947 | 1 | 0.0026 | 0.0027 | 0.0029 | 0.0034 | 0.0045 | 0.0056 | 73% |
| Cr–F | 1.970 | 1 | 0.0029 | 0.0029 | 0.0033 | 0.0040 | 0.0053 | 0.0067 | 74% |
| Cr–F | 1.972 | 1 | 0.0029 | 0.0030 | 0.0034 | 0.0041 | 0.0054 | 0.0068 | 75% |
| S–S | 2.016 | 1 | 0.0021 | 0.0021 | 0.0023 | 0.0026 | 0.0033 | 0.0040 | 91% |
| S–S | 2.030 | 1 | 0.0022 | 0.0022 | 0.0024 | 0.0028 | 0.0035 | 0.0044 | 93% |
| S–S | 2.045 | 1 | 0.0022 | 0.0023 | 0.0024 | 0.0028 | 0.0036 | 0.0045 | 91% |
| S–S | 2.059 | 1 | 0.0023 | 0.0023 | 0.0026 | 0.0030 | 0.0039 | 0.0048 | 95% |
| S–S | 2.074 | 1 | 0.0023 | 0.0024 | 0.0026 | 0.0030 | 0.0039 | 0.0049 | 90% |
| S–S | 2.078 | 1 | 0.0024 | 0.0024 | 0.0026 | 0.0031 | 0.0040 | 0.0050 | 92% |

Where a shell is narrow, a measurement sees its thermal σ² and the static variance of its lengths added together. By kind, and split at any gap of over 0.2 Å, these are:

| Pair | Contacts in the primitive cell | Mean length (Å) | Static variance (Å²) | Thermal σ² at 20 K (Å²) | At 300 K | Range of lengths (Å) | Range of σ² at 300 K |
| --- | --- | --- | --- | --- | --- | --- | --- |
| Ca–F from 2.19 Å | 43 | 2.348 | 0.0077 | 0.0047 | 0.0098 | 2.195 to 2.531 | 0.0049 to 0.0186 |
| Ca–F from 2.77 Å | 1 | 2.774 | 0.0000 | 0.0099 | 0.0402 | 2.774 to 2.774 | 0.0402 to 0.0402 |
| Sc–F | 25 | 2.042 | 0.0026 | 0.0029 | 0.0042 | 1.935 to 2.162 | 0.0028 to 0.0065 |
| Cr–F | 24 | 1.912 | 0.0009 | 0.0024 | 0.0031 | 1.854 to 1.972 | 0.0025 to 0.0041 |
| S–S | 6 | 2.050 | 0.0005 | 0.0023 | 0.0029 | 2.016 to 2.078 | 0.0026 to 0.0031 |

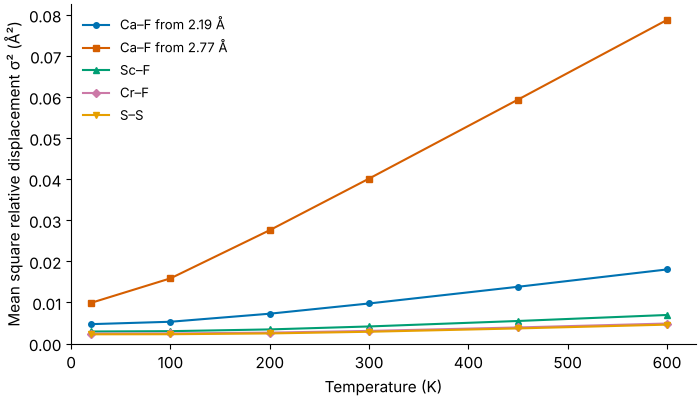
The mean σ² of each kind of near contact in F1. A stiff bond has a small value that rises slowly.

### Pair distribution

Every pair within 13.5 Å adds a Gaussian of variance σ² at its distance. With ρᵢⱼ(r) the pairs of two elements per Å and per atom, each counted from both of its atoms, ρ the atoms per Å³ and w an element's weight, G(r) = Σ wᵢ·wⱼ·ρᵢⱼ(r)/(⟨w⟩²·r) − 4πr·ρ. Here ρ = 1/14.567. For X-rays w is taken as the atomic number, and for neutrons it is the natural element's scattering length in pymatgen's table. At 300 K, in 1/Å²:

| r (Å) | X-rays | neutrons |
| --- | --- | --- |
| 1.20 | −1.04 | −1.04 |
| 1.30 | −1.12 | −1.12 |
| 1.40 | −1.21 | −1.21 |
| 1.50 | −1.29 | −1.29 |
| 1.60 | −1.38 | −1.38 |
| 1.70 | −1.46 | −1.46 |
| 1.80 | −0.74 | −1.12 |
| 1.90 | 2.68 | 1.35 |
| 2.00 | 2.71 | 3.63 |
| 2.10 | 1.01 | 1.90 |
| 2.20 | −0.02 | −0.03 |
| 2.30 | 0.33 | −0.06 |
| 2.40 | −0.02 | −0.06 |
| 2.50 | −0.32 | 0.46 |
| 2.60 | −0.27 | 1.38 |
| 2.70 | −0.33 | 1.59 |
| 2.80 | −0.70 | 0.84 |
| 2.90 | −1.07 | −0.02 |
| 3.00 | −1.26 | −0.55 |
| 3.10 | −1.21 | −0.88 |
| 3.20 | −1.03 | −1.16 |
| 3.30 | −1.03 | −1.30 |
| 3.40 | −0.59 | −1.03 |
| 3.50 | 0.46 | −0.46 |
| 3.60 | 0.48 | −0.34 |
| 3.70 | 0.70 | −0.13 |
| 3.80 | 1.54 | 0.61 |
| 3.90 | 1.67 | 0.86 |
| 4.00 | 1.29 | 0.78 |
| 4.10 | 0.58 | 0.27 |
| 4.20 | −0.14 | −0.26 |
| 4.30 | −0.36 | −0.22 |
| 4.40 | −0.22 | 0.12 |
| 4.50 | −0.02 | 0.34 |
| 4.60 | 0.05 | 0.38 |
| 4.70 | 0.10 | 0.44 |
| 4.80 | 0.20 | 0.44 |
| 4.90 | 0.25 | 0.30 |
| 5.00 | 0.10 | 0.14 |
| 5.10 | −0.11 | 0.05 |
| 5.20 | −0.14 | 0.06 |
| 5.30 | −0.15 | 0.15 |
| 5.40 | −0.23 | 0.16 |
| 5.50 | −0.35 | 0.10 |
| 5.60 | −0.19 | 0.26 |
| 5.70 | 0.19 | 0.41 |
| 5.80 | 0.02 | −0.07 |
| 5.90 | −0.69 | −0.85 |
| 6.00 | −1.10 | −1.19 |
| 6.10 | −1.00 | −1.11 |
| 6.20 | −0.57 | −0.82 |
| 6.30 | 0.10 | −0.24 |
| 6.40 | 0.72 | 0.30 |
| 6.50 | 0.73 | 0.21 |
| 6.60 | 0.34 | −0.15 |
| 6.70 | 0.20 | −0.24 |
| 6.80 | 0.25 | −0.06 |
| 6.90 | 0.15 | 0.26 |
| 7.00 | 0.21 | 0.51 |
| 7.10 | 0.38 | 0.47 |
| 7.20 | 0.30 | 0.33 |
| 7.30 | 0.17 | 0.31 |
| 7.40 | 0.19 | 0.18 |
| 7.50 | 0.20 | −0.09 |
| 7.60 | 0.04 | −0.26 |
| 7.70 | −0.21 | −0.28 |
| 7.80 | −0.30 | −0.28 |
| 7.90 | −0.25 | −0.27 |
| 8.00 | −0.20 | −0.17 |

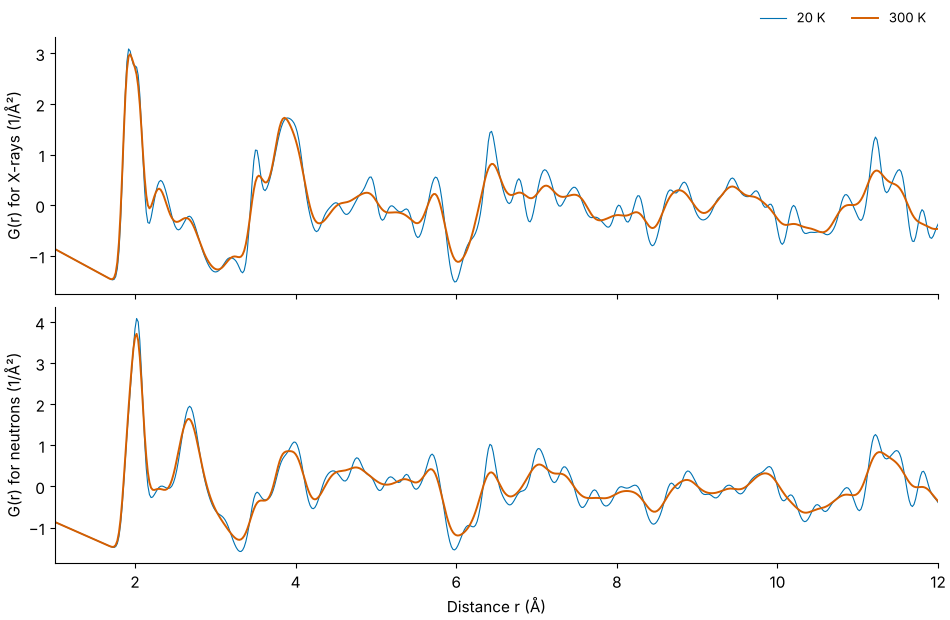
The reduced pair distribution function of F1 at 20 and 300 K, weighted for X-rays and for neutrons. The peaks' widths come from harmonic vibration alone, with no instrument's blur.

### Kinetic energies and isotopes

An atom's kinetic energy K is half of its share of every mode's energy, and its mean force constant is its mass times its mean square angular frequency. K exceeds the classical 3kT/2 by an amount that, when hot, goes as the force constant over the mass, so among one element's sites the stiffest draws the heavy isotopes most. Modes too soft to count elsewhere are given their classical energy here. For a nominal isotope one unit heavier than the element's mean mass m, whether or not it has one, ln β = (K/kT − 3/2)/(m + 1), to first order in the mass. For the first site below at 300 K that is (46.555/25.852 − 1.5)/(19.00 + 1) = 15.04×10⁻³. Between two phases at equilibrium the difference of their 1000 ln β is the vibrational part of the fractionation, per thousand. In the heaviest elements the nucleus's size matters more.

| Element | Atoms | Nearest neighbour (Å) | K at 20 K (meV) | K at 300 K | K at 600 K | Force constant (N/m) | 1000 ln β at 300 K | At 600 K |
| --- | --- | --- | --- | --- | --- | --- | --- | --- |
| F | 1 | 1.973 | 27.948 | 46.555 | 81.651 | 126 | 15.04 | 3.96 |
| F | 1 | 1.974 | 28.000 | 46.372 | 81.542 | 122 | 14.69 | 3.85 |
| F | 1 | 1.865 | 28.830 | 47.274 | 82.069 | 139 | 16.43 | 4.36 |
| F | 1 | 1.947 | 27.394 | 46.220 | 81.466 | 120 | 14.40 | 3.78 |
| F | 1 | 1.905 | 30.089 | 47.816 | 82.358 | 148 | 17.48 | 4.64 |
| F | 1 | 1.926 | 28.657 | 46.891 | 81.830 | 131 | 15.69 | 4.13 |
| F | 1 | 1.902 | 29.342 | 47.560 | 82.221 | 144 | 16.99 | 4.51 |
| F | 1 | 1.946 | 30.760 | 47.467 | 82.103 | 139 | 16.81 | 4.40 |
| F | 1 | 1.903 | 27.963 | 46.837 | 81.812 | 131 | 15.59 | 4.12 |
| F | 1 | 1.878 | 27.312 | 46.740 | 81.793 | 131 | 15.40 | 4.10 |
| F | 1 | 1.944 | 27.899 | 46.111 | 81.378 | 117 | 14.18 | 3.70 |
| F | 1 | 2.067 | 26.589 | 45.484 | 81.044 | 107 | 12.97 | 3.37 |
| F | 1 | 1.854 | 26.052 | 46.406 | 81.630 | 126 | 14.75 | 3.94 |
| F | 1 | 1.984 | 25.898 | 45.659 | 81.182 | 111 | 13.31 | 3.51 |
| F | 1 | 2.029 | 27.538 | 46.044 | 81.353 | 116 | 14.05 | 3.67 |
| F | 1 | 1.935 | 24.673 | 45.939 | 81.386 | 118 | 13.85 | 3.70 |
| F | 1 | 1.911 | 28.941 | 47.258 | 82.056 | 139 | 16.40 | 4.35 |
| F | 1 | 2.032 | 26.937 | 46.290 | 81.519 | 122 | 14.53 | 3.83 |
| F | 1 | 2.091 | 28.391 | 46.346 | 81.501 | 121 | 14.64 | 3.82 |
| F | 1 | 1.912 | 28.175 | 46.685 | 81.729 | 128 | 15.29 | 4.04 |
| F | 1 | 2.004 | 28.099 | 46.503 | 81.614 | 124 | 14.94 | 3.92 |
| F | 1 | 1.913 | 28.347 | 46.646 | 81.696 | 127 | 15.22 | 4.00 |
| F | 1 | 2.082 | 28.245 | 46.428 | 81.557 | 122 | 14.80 | 3.87 |
| F | 1 | 1.942 | 28.850 | 46.984 | 81.879 | 133 | 15.87 | 4.18 |
| F | 1 | 1.970 | 27.191 | 45.887 | 81.265 | 113 | 13.75 | 3.59 |
| F | 1 | 2.007 | 28.372 | 46.620 | 81.674 | 126 | 15.17 | 3.98 |
| F | 1 | 1.902 | 31.241 | 48.469 | 82.717 | 159 | 18.74 | 4.99 |
| F | 1 | 2.016 | 27.445 | 46.312 | 81.506 | 121 | 14.57 | 3.82 |
| F | 1 | 1.972 | 26.808 | 45.805 | 81.230 | 112 | 13.59 | 3.55 |
| F | 1 | 1.894 | 32.063 | 49.082 | 83.076 | 171 | 19.93 | 5.34 |
| F | 1 | 1.867 | 30.533 | 48.189 | 82.578 | 155 | 18.20 | 4.86 |
| F | 1 | 1.930 | 27.690 | 46.345 | 81.535 | 122 | 14.64 | 3.85 |
| F | 1 | 2.004 | 26.727 | 45.721 | 81.188 | 111 | 13.43 | 3.51 |
| F | 1 | 1.893 | 29.364 | 47.215 | 82.013 | 137 | 16.32 | 4.31 |
| F | 1 | 2.024 | 27.948 | 46.332 | 81.506 | 121 | 14.61 | 3.82 |
| F | 1 | 1.899 | 28.232 | 46.645 | 81.702 | 127 | 15.22 | 4.01 |
| S | 1 | 2.045 | 25.069 | 45.619 | 81.149 | 186 | 8.00 | 2.10 |
| S | 1 | 2.059 | 23.356 | 45.018 | 80.827 | 169 | 7.30 | 1.91 |
| S | 1 | 2.016 | 24.200 | 45.525 | 81.115 | 184 | 7.89 | 2.08 |
| S | 1 | 2.030 | 23.387 | 45.239 | 80.958 | 176 | 7.56 | 1.99 |
| S | 1 | 2.030 | 24.564 | 45.679 | 81.195 | 189 | 8.07 | 2.13 |
| S | 1 | 2.016 | 24.820 | 45.871 | 81.301 | 194 | 8.30 | 2.19 |
| Ca | 1 | 2.207 | 21.042 | 43.155 | 79.808 | 145 | 4.12 | 1.06 |
| Ca | 1 | 2.287 | 19.852 | 42.529 | 79.477 | 123 | 3.53 | 0.90 |
| Ca | 1 | 2.277 | 20.886 | 42.939 | 79.691 | 137 | 3.92 | 1.01 |
| Ca | 1 | 2.216 | 19.477 | 42.588 | 79.514 | 126 | 3.59 | 0.92 |
| Ca | 1 | 2.224 | 20.035 | 42.863 | 79.658 | 135 | 3.85 | 0.99 |
| Ca | 1 | 2.195 | 22.177 | 43.548 | 80.013 | 158 | 4.49 | 1.16 |
| Sc | 1 | 2.004 | 28.346 | 46.650 | 81.685 | 299 | 6.63 | 1.74 |
| Sc | 1 | 1.974 | 29.612 | 47.528 | 82.184 | 337 | 7.37 | 1.95 |
| Sc | 1 | 1.935 | 29.344 | 47.500 | 82.175 | 336 | 7.34 | 1.94 |
| Sc | 1 | 2.024 | 29.619 | 47.234 | 81.996 | 322 | 7.12 | 1.87 |
| Cr | 1 | 1.867 | 31.699 | 48.886 | 82.944 | 455 | 7.38 | 1.97 |
| Cr | 1 | 1.896 | 32.007 | 48.880 | 82.927 | 453 | 7.37 | 1.96 |
| Cr | 1 | 1.865 | 32.801 | 49.578 | 83.332 | 488 | 7.88 | 2.11 |
| Cr | 1 | 1.854 | 32.238 | 49.227 | 83.135 | 471 | 7.63 | 2.04 |

## Limits

As a test, six supercells were drawn from the harmonic phonons' own distribution of displacements, with zero-point motion. This is the rms force that the harmonic constants miss in them, as a share of the whole, at the first of 100, 300 and 600 K where it passes 40%. The test's supercell is smaller than the phonons', and has harmonic constants of its own. A large share need not shift an element's mean frequency much.

| T (K) | All atoms of F1 | F | S | Ca | Sc | Cr |
| --- | --- | --- | --- | --- | --- | --- |
| 600 | 36% | 36% | 35% | 48% | 34% | 30% |

The motion is harmonic, so the peaks are symmetric. These values have no error bar of their own. The potential has no spins, so magnetic order, its heat capacity and its coupling to the lattice are left out. For Ca in F1 48% of the rms force isn't harmonic at 600 K, so that element's motion is rough from there. No separate long-range electric term is added to the phonons, so the splitting of longitudinal from transverse optical modes is missing at Γ and rough near it.
